# The orderings of K4TaNbVSbO12 on framework F3

The nominal charges in K4TaNbVSbO12 are K +1, Ta +5, Nb +5, V +5, Sb +5 and O -2. This lists ways in which its elements can be arranged on one framework, each relaxed, atoms and cell together. These energies come from a learned interatomic potential, not from DFT, and are for static structures at zero pressure.

Framework F3 was taken from state S1241. In its cell of 60 atoms, V, Nb, Sb and Ta share sites, which gives 369600 arrangements. With the shared sites taken as alike it has space group P1, and 1 symmetry operations map the cell on itself. 1020 distinct ones were relaxed. A lattice cluster expansion proposed most of them, by importance sampling, but every energy is the potential's own. In 3 the atoms left the framework as they relaxed.

The mean cell, in Å and degrees: a 5.656, b 8.923, c 16.484, α 88.6, β 90.0, γ 72.2
Its other atoms, in fractional coordinates:
K 0.006 0.154 0.991
K 0.681 0.815 0.226
K 0.523 0.109 0.377
K 0.978 0.163 0.498
K 0.997 0.165 0.755
K 0.341 0.487 0.991
K 0.008 0.151 0.232
K 0.302 0.476 0.494
K 0.338 0.498 0.752
K 0.675 0.824 0.990
K 0.346 0.459 0.234
K 0.665 0.832 0.753
O 0.845 0.491 0.991
O 0.168 0.319 0.110
O 0.679 0.321 0.109
O 0.517 0.138 0.220
O 0.114 0.329 0.372
O 0.605 0.392 0.369
O 0.803 0.531 0.506
O 0.847 0.999 0.637
O 0.325 0.007 0.640
O 0.183 0.822 0.752
O 0.854 0.986 0.870
O 0.338 0.988 0.871
O 0.179 0.816 0.989
O 0.515 0.650 0.110
O 0.017 0.648 0.114
O 0.832 0.488 0.234
O 0.498 0.714 0.386
O 0.986 0.662 0.360
O 0.239 0.834 0.512
O 0.159 0.341 0.634
O 0.666 0.346 0.635
O 0.506 0.167 0.756
O 0.172 0.328 0.871
O 0.676 0.327 0.872
O 0.512 0.153 0.988
O 0.861 0.975 0.110
O 0.346 0.978 0.107
O 0.210 0.798 0.238
O 0.023 0.994 0.364
O 0.733 0.877 0.489
O 0.491 0.183 0.526
O 0.541 0.686 0.620
O 0.033 0.669 0.629
O 0.834 0.507 0.751
O 0.513 0.658 0.872
O 0.011 0.660 0.871
The shared sites:
1 0.506 0.146 0.112
2 0.145 0.841 0.635
3 0.168 0.831 0.870
4 0.840 0.482 0.109
5 0.837 0.480 0.351
6 0.486 0.160 0.631
7 0.497 0.166 0.872
8 0.179 0.812 0.106
9 0.170 0.796 0.350
10 0.583 0.742 0.504
11 0.843 0.488 0.637
12 0.832 0.500 0.873

Each line gives the elements on the shared sites in that order, the space group before relaxing if it isn't P1, the number of arrangements that symmetry makes the same as this one, the relaxed volume in Å³/atom, and the energy in meV per atom above the lowest state of K4TaNbVSbO12 that the search found. These are the 100 lowest of the 1020, in no order.

Sb Sb Ta Ta V Nb Sb Ta V V Nb Nb, ×1, 13.19, +21.0
Sb Nb Sb Ta V Nb Ta Nb V V Sb Ta, ×1, 13.22, +18.3
Sb Sb Ta Nb V Nb Nb Ta V V Ta Sb, ×1, 13.22, +18.0
Ta Sb Ta Nb V Nb Sb Nb V V Sb Ta, ×1, 13.25, +20.8
Nb Nb Ta Ta V Nb Sb Sb V V Sb Ta, ×1, 13.03, +19.4
Sb Ta Sb Ta V Nb Nb Nb V V Sb Ta, ×1, 13.23, +18.4
Nb Sb Ta Ta V Nb Ta Sb V V Nb Sb, ×1, 13.02, +21.0
Ta Sb Ta Sb V Nb Sb Nb V V Nb Ta, ×1, 13.22, +17.7
Ta Ta Ta Sb V Nb Sb Nb V V Sb Nb, ×1, 13.24, +20.7
Nb Sb Ta Nb V Ta Sb Sb V V Nb Ta, ×1, 13.04, +20.8
Nb Sb Nb Sb V Ta Sb Ta V V Nb Ta, ×1, 13.02, +20.9
Nb Ta Ta Sb V Nb Sb Nb V V Sb Ta, ×1, 13.25, +18.7
Sb Sb Nb Ta V Nb Ta Nb V V Ta Sb, ×1, 13.23, +18.0
Sb Sb Ta Ta V Nb Nb Ta V V Nb Sb, ×1, 13.22, +17.3
Sb Nb Ta Ta V Nb Sb Nb V V Sb Ta, ×1, 13.22, +20.9
Sb Sb Ta Ta V Nb Ta Nb V V Nb Sb, ×1, 13.22, +17.0
Sb Sb Nb Ta V Nb Nb Ta V V Ta Sb, ×1, 13.23, +18.4
Ta Sb Nb Sb V Nb Sb Nb V V Ta Ta, ×1, 13.23, +18.9
Sb Sb Ta Nb V Nb Ta Nb V V Ta Sb, ×1, 13.22, +17.7
Sb Nb Sb Ta V Nb Nb Ta V V Sb Ta, ×1, 13.22, +18.3
Sb Sb Sb Nb V Nb Ta Ta V V Ta Nb, ×1, 13.20, +20.7
Nb Ta Sb Sb V Nb Ta Nb V V Sb Ta, ×1, 13.24, +20.7
Nb Nb Ta Sb V Nb Sb Ta V V Sb Ta, ×1, 13.04, +19.5
Sb Ta Sb Nb V Nb Nb Ta V V Sb Ta, ×1, 13.21, +18.8
Nb Ta Nb Ta V Nb Sb Sb V V Sb Ta, ×1, 13.04, +21.0
Sb Sb Nb Nb V Nb Ta Ta V V Ta Sb, ×1, 13.21, +19.0
Ta Sb Nb Ta V Nb Sb Sb V V Nb Ta, ×1, 13.02, +20.7
Nb Sb Ta Sb V Nb Sb Ta V V Ta Nb, ×1, 13.03, +19.9
Nb Sb Nb Sb V Ta Sb Nb V V Ta Ta, ×1, 13.24, +19.4
Sb Sb Nb Ta V Nb Ta Ta V V Nb Sb, ×1, 13.21, +18.2
Sb Nb Sb Nb V Nb Ta Ta V V Sb Ta, ×1, 13.20, +18.7
Sb Sb Ta Ta V Nb Nb Nb V V Ta Sb, ×1, 13.24, +17.3
Sb Sb Ta Nb V Nb Ta Nb V V Sb Ta, ×1, 13.26, +20.7
Sb Sb Sb Ta V Nb Nb Ta V V Ta Nb, ×1, 13.21, +20.3
Nb Ta Nb Sb V Nb Sb Ta V V Sb Ta, ×1, 13.04, +20.8
Nb Ta Ta Nb V Nb Sb Sb V V Sb Ta, ×1, 13.05, +19.7
Ta Sb Ta Sb V Ta Sb Nb V V Nb Nb, ×1, 13.21, +20.7
Nb Sb Ta Sb V Ta Sb Nb V V Nb Ta, ×1, 13.23, +18.5
Ta Sb Ta Nb V Nb Sb Sb V V Nb Ta, ×1, 13.04, +19.6
Ta Sb Nb Sb V Nb Sb Ta V V Nb Ta, ×1, 13.02, +19.7
Sb Sb Sb Ta V Nb Ta Nb V V Ta Nb, ×1, 13.21, +20.3
Sb Sb Ta Nb V Nb Nb Ta V V Sb Ta, ×1, 13.26, +21.0
Sb Ta Sb Nb V Nb Ta Nb V V Sb Ta, ×1, 13.22, +18.7
Ta Sb Ta Ta V Nb Sb Nb V V Nb Sb, ×1, 13.22, +20.2
Nb Sb Ta Sb V Nb Ta Nb V V Ta Sb, ×1, 13.23, +20.0
Sb Sb Ta Nb V Nb Ta Ta V V Nb Sb, ×1, 13.20, +17.7
Sb Ta Sb Ta V Nb Nb Ta V V Sb Nb, ×1, 13.21, +19.4
Sb Sb Sb Ta V Nb Nb Ta V V Nb Ta, ×1, 13.21, +19.2
Sb Sb Ta Nb V Nb Sb Nb V V Ta Ta, ×1, 13.21, +20.7
Ta Sb Ta Sb V Nb Sb Ta V V Nb Nb, ×1, 13.01, +19.9
Sb Sb Nb Ta V Ta Nb Ta V V Nb Sb, ×1, 13.22, +20.4
Nb Ta Nb Sb V Ta Sb Nb V V Sb Ta, ×1, 13.26, +20.6
Nb Sb Ta Sb V Nb Sb Ta V V Nb Ta, ×1, 13.02, +18.0
Sb Sb Nb Nb V Ta Nb Ta V V Ta Sb, ×1, 13.22, +20.9
Sb Sb Ta Nb V Ta Ta Nb V V Nb Sb, ×1, 13.22, +19.6
Nb Sb Nb Ta V Nb Sb Sb V V Ta Ta, ×1, 13.03, +20.7
Sb Sb Ta Ta V Nb Sb Nb V V Nb Ta, ×1, 13.20, +19.9
Sb Nb Sb Ta V Nb Ta Ta V V Sb Nb, ×1, 13.20, +19.4
Sb Nb Ta Ta V Nb Ta Nb V V Sb Sb, ×1, 13.25, +19.3
Sb Sb Sb Nb V Nb Nb Ta V V Ta Ta, ×1, 13.21, +19.8
Nb Sb Ta Nb V Nb Sb Ta V V Sb Ta, ×1, 13.24, +20.5
Nb Ta Ta Ta V Nb Sb Sb V V Sb Nb, ×1, 13.04, +20.6
Nb Sb Ta Ta V Nb Sb Sb V V Nb Ta, ×1, 13.03, +18.7
Ta Sb Ta Sb V Nb Ta Nb V V Nb Sb, ×1, 13.22, +20.4
Ta Sb Ta Ta V Nb Sb Sb V V Nb Nb, ×1, 13.03, +20.4
Nb Sb Ta Ta V Nb Sb Nb V V Ta Sb, ×1, 13.24, +19.7
Sb Sb Nb Nb V Ta Ta Nb V V Ta Sb, ×1, 13.23, +20.4
Ta Nb Ta Sb V Nb Sb Nb V V Sb Ta, ×1, 13.24, +19.3
Sb Sb Sb Nb V Nb Ta Nb V V Ta Ta, ×1, 13.22, +19.6
Sb Nb Ta Ta V Nb Nb Ta V V Sb Sb, ×1, 13.24, +19.6
Sb Ta Sb Nb V Ta Nb Nb V V Sb Ta, ×1, 13.23, +20.7
Sb Sb Sb Ta V Nb Ta Nb V V Nb Ta, ×1, 13.21, +19.0
Sb Ta Sb Ta V Nb Ta Nb V V Sb Nb, ×1, 13.22, +19.5
Nb Sb Ta Nb V Nb Sb Sb V V Ta Ta, ×1, 13.04, +19.4
Nb Sb Nb Sb V Nb Sb Ta V V Ta Ta, ×1, 13.21, +18.7
Ta Sb Nb Sb V Nb Sb Ta V V Ta Nb, ×1, 13.21, +20.6
Sb Nb Sb Nb V Ta Ta Nb V V Sb Ta, ×1, 13.21, +20.7
Sb Sb Nb Ta V Ta Ta Nb V V Nb Sb, ×1, 13.22, +19.9
Nb Sb Ta Sb V Ta Sb Nb V V Ta Nb, ×1, 13.23, +20.0
Sb Sb Ta Nb V Nb Sb Ta V V Nb Ta, ×1, 13.19, +20.4
Ta Sb Ta Sb V Nb Sb Nb V V Ta Nb, ×1, 13.22, +19.4
Sb Ta Nb Ta V Nb Ta Nb V V Sb Sb, ×1, 13.25, +20.3
Nb Sb Ta Sb V Nb Sb Nb V V Ta Ta, ×1, 13.23, +17.3
Nb Sb Ta Ta V Nb Sb Nb V V Sb Ta, ×1, 13.27, +19.7
Sb Nb Ta Nb V Nb Ta Ta V V Sb Sb, ×1, 13.22, +20.1
Nb Nb Ta Sb V Ta Sb Nb V V Sb Ta, ×1, 13.25, +20.0
Ta Nb Ta Nb V Nb Sb Sb V V Sb Ta, ×1, 13.04, +20.2
Sb Nb Sb Ta V Ta Nb Nb V V Sb Ta, ×1, 13.23, +20.5
Sb Ta Ta Nb V Nb Nb Ta V V Sb Sb, ×1, 13.23, +20.2
Sb Ta Sb Nb V Nb Ta Ta V V Sb Nb, ×1, 13.20, +19.8
Nb Sb Sb Sb V Nb Ta Nb V V Ta Ta, ×1, 13.22, +21.0
Sb Sb Sb Nb V Nb Ta Ta V V Nb Ta, ×1, 13.19, +19.5
Sb Sb Nb Ta V Nb Sb Ta V V Nb Ta, ×1, 13.19, +20.9
Sb Ta Ta Nb V Nb Ta Nb V V Sb Sb, ×1, 13.24, +20.0
Nb Sb Ta Ta V Nb Sb Ta V V Nb Sb, ×1, 13.21, +19.8
Sb Sb Ta Nb V Ta Nb Nb V V Ta Sb, ×1, 13.23, +19.7
Sb Sb Nb Nb V Ta Ta Ta V V Nb Sb, ×1, 13.20, +20.9
Sb Sb Ta Ta V Ta Nb Nb V V Nb Sb, ×1, 13.23, +19.3
Nb Sb Ta Nb V Nb Sb Ta V V Ta Sb, ×1, 13.22, +20.6
Ta Ta Nb Sb V Nb Sb Nb V V Sb Ta, ×1, 13.25, +20.2

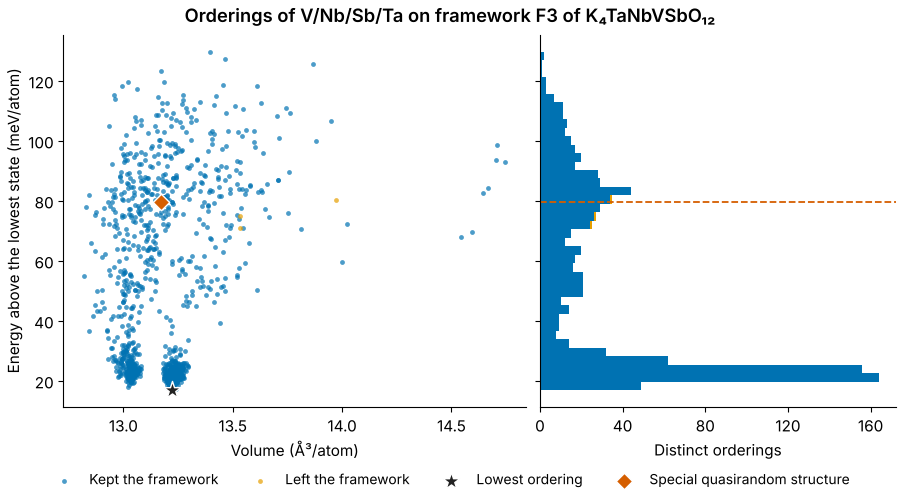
A sample of 1,020 orderings of V/Nb/Sb/Ta in the 60-atom cell of framework F3, weighted towards low energies, lies from +17.0 to +129.7 meV/atom once relaxed. The special quasirandom structure lies at +79.6. In 3 the atoms left the framework.
